# Inelastic neutron scattering: BeXe5Cl12, polymorph S14

The nominal charges in BeXe5Cl12 are Be +2, Xe +2 and Cl -1.

The phonons here are calculated in the learned interatomic potential that was used for the structure search.

A neutron that creates a phonon loses that phonon's energy, so the scattering at each momentum transfer Q maps the spectrum. For one mode of angular frequency ω and eigenvector e, the strength is |Σ b·exp(−Q·U·Q/2)·(Q·e)/√m|²·(n + 1)·ħ/(2ω). Σ runs over the primitive cell's N atoms, b is the natural element's coherent scattering length in pymatgen's table, U the atom's mean square displacement, m its mass and n the mode's occupation. The dynamical matrix is taken at Q with the atoms' positions in its phases, so e already holds the phase factor through which the atoms interfere. S(Q, E) is the sum of the strengths in an energy bin, averaged over the directions of Q, and divided by N and by the bin's width. Modes under 0.1 THz are left out.

## Polymorph S14

The phonons are the learned potential's, from a supercell of 1224 atoms. In each of 40 shells of Q, 0.25 1/Å thick, 100 vectors were drawn at random. The table gives S(Q, E) in thousandths of fm² per meV and atom, averaged over ranges of Q in 1/Å. Empty rows are skipped. Below the optical modes the scattering comes from few of the vectors, and is the least sure. Warming fills the low modes, but its thermal factor also weakens every one-phonon line, so the warm spectrum can lie under the cold one at high energies.

| Energy (meV) | 20 K, Q 0 to 2 | 20 K, Q 2 to 4 | 20 K, Q 4 to 6 | 20 K, Q 6 to 8 | 20 K, Q 8 to 10 | 300 K, Q 2 to 10 |
| --- | --- | --- | --- | --- | --- | --- |
| 0.0 to 2.3 | 160.8 | 1011.0 | 2014.6 | 2872.0 | 2836.1 | 996.3 |
| 2.3 to 4.7 | 81.1 | 536.6 | 1053.1 | 1564.4 | 1602.9 | 363.3 |
| 4.7 to 7.0 | 75.7 | 498.8 | 1030.8 | 1483.2 | 1506.7 | 254.0 |
| 7.0 to 9.4 | 57.3 | 411.4 | 850.8 | 1261.9 | 1317.9 | 160.2 |
| 9.4 to 11.7 | 16.5 | 120.3 | 253.1 | 369.2 | 372.9 | 43.1 |
| 11.7 to 14.0 | 1.3 | 15.3 | 28.1 | 55.2 | 59.3 | 11.8 |
| 14.0 to 16.4 | 1.4 | 15.5 | 33.8 | 61.3 | 72.5 | 11.6 |
| 16.4 to 18.7 | 1.7 | 13.6 | 31.4 | 54.0 | 64.3 | 9.3 |
| 18.7 to 21.1 | 0.5 | 7.0 | 13.6 | 30.0 | 35.3 | 4.6 |
| 21.1 to 23.4 | 0.4 | 5.4 | 11.3 | 23.3 | 30.4 | 3.7 |
| 23.4 to 25.7 | 0.5 | 7.5 | 16.8 | 30.0 | 33.7 | 4.8 |
| 25.7 to 28.1 | 0.6 | 8.8 | 18.2 | 27.9 | 37.7 | 5.0 |
| 28.1 to 30.4 | 0.2 | 1.1 | 2.5 | 4.7 | 4.5 | 0.7 |
| 30.4 to 32.7 | 0.1 | 1.7 | 2.5 | 5.6 | 6.9 | 0.8 |
| 32.7 to 35.1 | 0.2 | 1.5 | 3.2 | 4.9 | 8.0 | 0.8 |
| 35.1 to 37.4 | 0.2 | 1.6 | 3.1 | 6.6 | 8.6 | 0.8 |
| 37.4 to 39.8 | 0.3 | 2.1 | 5.0 | 8.3 | 10.4 | 1.1 |
| 39.8 to 42.1 | 0.9 | 5.4 | 11.5 | 17.7 | 25.2 | 2.2 |
| 42.1 to 44.4 | 0.4 | 1.2 | 3.4 | 5.8 | 8.0 | 0.6 |
| 53.8 to 56.1 | 1.8 | 9.2 | 24.9 | 37.2 | 47.0 | 4.4 |
| 56.1 to 58.5 | 1.0 | 5.9 | 14.7 | 19.4 | 26.4 | 2.6 |
| 60.8 to 63.2 | 0.0 | 0.2 | 0.2 | 0.1 | 0.7 | 0.1 |
| 63.2 to 65.5 | 0.0 | 1.4 | 2.3 | 4.6 | 6.6 | 0.8 |
| 65.5 to 67.8 | 0.0 | 0.5 | 2.3 | 3.5 | 2.6 | 0.5 |
| 67.8 to 70.2 | 5.7 | 23.4 | 63.2 | 74.2 | 95.3 | 3.5 |
| 70.2 to 72.5 | 0.0 | 0.6 | 1.8 | 3.1 | 3.4 | 0.4 |
| 72.5 to 74.9 | 0.0 | 0.8 | 2.4 | 1.9 | 2.8 | 0.5 |
| 74.9 to 77.2 | 0.8 | 5.6 | 13.3 | 18.4 | 27.8 | 2.4 |
| 77.2 to 79.5 | 1.2 | 5.5 | 16.0 | 22.2 | 31.3 | 2.7 |
| 79.5 to 81.9 | 0.3 | 1.8 | 4.9 | 5.9 | 10.6 | 1.0 |
| 81.9 to 84.2 | 0.2 | 1.0 | 2.2 | 3.0 | 5.4 | 0.6 |
| 84.2 to 86.5 | 0.3 | 0.9 | 3.3 | 4.0 | 4.8 | 0.8 |
| 86.5 to 88.9 | 0.6 | 1.6 | 4.0 | 5.9 | 6.9 | 1.1 |
| 88.9 to 91.2 | 0.6 | 1.3 | 3.8 | 7.5 | 10.3 | 1.1 |

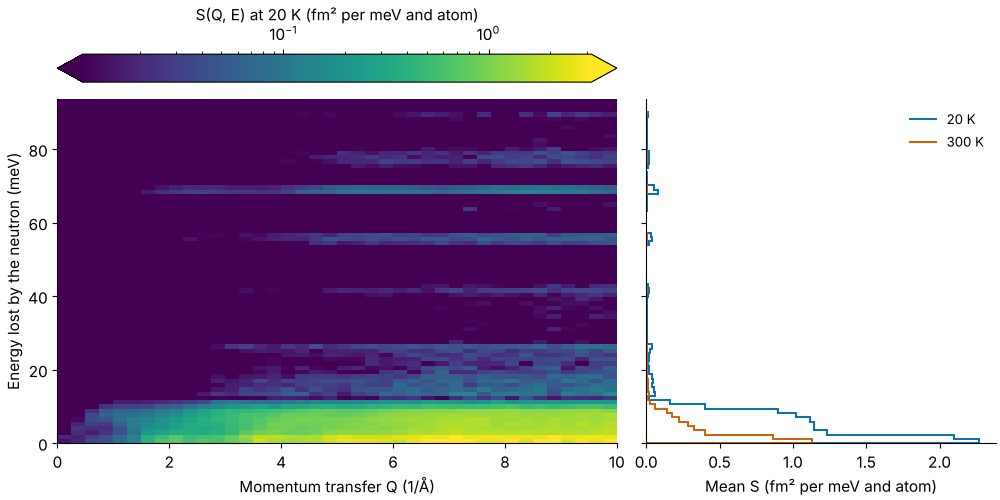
The coherent one-phonon scattering by a powder of S14 at 20 K (left, on a logarithmic scale), and its mean over Q from 2 to 10 1/Å at two temperatures (right). The speckle comes from sampling 100 vectors in each shell of Q.

These are the peaks of the mean spectrum at 20 K. A peak is a bin, 1.17 meV wide, that stands over three combined standard errors above the dip between it and any higher one. The search starts after the first bin that lies wholly above 0.1 THz, and at most the ten highest are listed. The spectrum is highest at 1.8 meV, with S = 2.0965 ±0.0188, but that bin doesn't pass this test, so the table omits it.

| Energy (meV) | THz | S (fm² per meV and atom) | Standard error of S over ten batches of directions |
| --- | --- | --- | --- |
| 13.4 | 3.25 | 0.0615 | ±0.0035 |
| 26.3 | 6.36 | 0.0402 | ±0.0014 |
| 41.5 | 10.04 | 0.0196 | ±0.0004 |
| 55.6 | 13.43 | 0.0370 | ±0.0008 |
| 63.7 | 15.41 | 0.0046 | ±0.0007 |
| 68.4 | 16.54 | 0.0779 | ±0.0010 |
| 76.6 | 18.52 | 0.0214 | ±0.0010 |
| 89.5 | 21.63 | 0.0114 | ±0.0005 |

## Limits

As a test, six supercells were drawn from the harmonic phonons' own distribution of displacements, with zero-point motion. This is the rms force that the harmonic constants miss in them, as a share of the whole, at the first of 100, 300 and 600 K where it passes 40%. The test's supercell is smaller than the phonons', and has harmonic constants of its own. A large share need not shift an element's mean frequency much.

| T (K) | All atoms of S14 | Be | Cl | Xe |
| --- | --- | --- | --- | --- |
| 100 | 65% | 26% | 68% | 49% |

The bars cover the sampling alone. Incoherent scattering, absorption, scattering by several phonons and the modes' widths are left out, as is which Q and E an instrument can reach. For these phonons DFT's structure of S14 was relaxed afresh in the learned potential, which changed it by 2.8% in volume and up to 0.43 Å in an atom's place. The phonons are those of the result, which can differ from the search's structure too. In S14 65% of the rms force at 100 K isn't harmonic, so its values at that temperature and above are rough. No separate long-range electric term is added to the phonons, so the splitting of longitudinal from transverse optical modes is missing at Γ and rough near it.
